# Inelastic neutron scattering: Sr2Eu2MnMo12Pb7O36, polymorph F3

The nominal charges in Sr2Eu2MnMo12Pb7O36 are Sr +2, Eu +2, Mn +2, Mo +4, Pb +2 and O -2.

The phonons here are calculated in the learned interatomic potential that was used for the structure search.

A neutron that creates a phonon loses that phonon's energy, so the scattering at each momentum transfer Q maps the spectrum. For one mode of angular frequency ω and eigenvector e, the strength is |Σ b·exp(−Q·U·Q/2)·(Q·e)/√m|²·(n + 1)·ħ/(2ω). Σ runs over the primitive cell's N atoms, b is the natural element's coherent scattering length in pymatgen's table, U the atom's mean square displacement, m its mass and n the mode's occupation. The dynamical matrix is taken at Q with the atoms' positions in its phases, so e already holds the phase factor through which the atoms interfere. S(Q, E) is the sum of the strengths in an energy bin, averaged over the directions of Q, and divided by N and by the bin's width. Modes under 0.1 THz are left out.

Polymorph F3 is an ensemble of orderings. This covers ordering F3-11 (P1, 60 atoms), ordering F3-1 (P1, 60 atoms) and ordering F3-115 (P1, 60 atoms), which stand for 58%, 23% and 15% of its weight at 300 K, each for itself and for any uncalculated orderings that are assigned to it.

## Ordering F3-11

The phonons are the learned potential's, from a supercell of 3240 atoms. In each of 40 shells of Q, 0.25 1/Å thick, 100 vectors were drawn at random. The table gives S(Q, E) in thousandths of fm² per meV and atom, averaged over ranges of Q in 1/Å. Empty rows are skipped. Below the optical modes the scattering comes from few of the vectors, and is the least sure. Warming fills the low modes, but its thermal factor also weakens every one-phonon line, so the warm spectrum can lie under the cold one at high energies.

| Energy (meV) | 20 K, Q 0 to 2 | 20 K, Q 2 to 4 | 20 K, Q 4 to 6 | 20 K, Q 6 to 8 | 20 K, Q 8 to 10 | 300 K, Q 2 to 10 |
| --- | --- | --- | --- | --- | --- | --- |
| 0.0 to 2.3 | 0.1 | 0.6 | 3.4 | 5.3 | 9.2 | 32.7 |
| 2.3 to 4.6 | 0.3 | 9.7 | 20.3 | 31.6 | 46.7 | 139.8 |
| 4.6 to 6.8 | 1.9 | 27.9 | 65.6 | 113.0 | 183.5 | 322.4 |
| 6.8 to 9.1 | 3.0 | 27.3 | 69.2 | 126.3 | 195.8 | 272.4 |
| 9.1 to 11.4 | 2.2 | 21.0 | 50.5 | 98.9 | 152.8 | 177.8 |
| 11.4 to 13.7 | 1.7 | 15.4 | 37.8 | 70.1 | 105.9 | 109.8 |
| 13.7 to 15.9 | 1.3 | 11.7 | 28.3 | 55.6 | 78.2 | 78.2 |
| 15.9 to 18.2 | 1.3 | 11.9 | 28.4 | 57.0 | 76.2 | 72.0 |
| 18.2 to 20.5 | 1.6 | 15.1 | 35.7 | 75.2 | 99.3 | 87.0 |
| 20.5 to 22.8 | 1.1 | 11.4 | 25.6 | 54.9 | 75.5 | 60.1 |
| 22.8 to 25.0 | 0.9 | 11.6 | 25.0 | 48.9 | 71.5 | 53.1 |
| 25.0 to 27.3 | 0.9 | 12.2 | 27.7 | 58.7 | 81.6 | 57.3 |
| 27.3 to 29.6 | 0.8 | 10.6 | 26.4 | 53.4 | 77.0 | 50.7 |
| 29.6 to 31.9 | 0.8 | 10.0 | 26.4 | 49.5 | 70.1 | 45.1 |
| 31.9 to 34.1 | 1.3 | 14.4 | 37.4 | 66.9 | 104.7 | 62.0 |
| 34.1 to 36.4 | 1.6 | 17.6 | 43.2 | 81.3 | 118.3 | 70.1 |
| 36.4 to 38.7 | 1.6 | 14.0 | 38.2 | 69.0 | 99.0 | 58.1 |
| 38.7 to 41.0 | 1.7 | 13.1 | 34.2 | 61.7 | 88.6 | 50.8 |
| 41.0 to 43.3 | 1.7 | 13.1 | 35.4 | 60.6 | 89.5 | 49.8 |
| 43.3 to 45.5 | 1.7 | 12.3 | 32.0 | 57.6 | 82.7 | 45.6 |
| 45.5 to 47.8 | 1.6 | 10.2 | 28.0 | 46.4 | 70.8 | 37.8 |
| 47.8 to 50.1 | 1.8 | 10.3 | 26.1 | 46.6 | 70.1 | 36.6 |
| 50.1 to 52.4 | 2.4 | 11.6 | 29.3 | 53.0 | 81.4 | 41.5 |
| 52.4 to 54.6 | 1.9 | 8.9 | 23.3 | 41.7 | 65.7 | 32.8 |
| 54.6 to 56.9 | 1.5 | 7.0 | 18.9 | 33.1 | 51.1 | 25.5 |
| 56.9 to 59.2 | 1.1 | 5.2 | 13.8 | 24.8 | 36.8 | 18.6 |
| 59.2 to 61.5 | 1.3 | 7.1 | 19.8 | 34.8 | 53.1 | 26.6 |
| 61.5 to 63.7 | 1.3 | 5.5 | 14.9 | 24.7 | 38.2 | 19.2 |
| 63.7 to 66.0 | 0.5 | 2.3 | 6.1 | 9.7 | 16.5 | 8.0 |
| 68.3 to 70.6 | 0.3 | 1.3 | 3.4 | 6.1 | 9.9 | 4.7 |
| 70.6 to 72.8 | 0.5 | 2.5 | 6.6 | 12.1 | 20.0 | 9.4 |
| 72.8 to 75.1 | 0.3 | 1.6 | 4.5 | 7.6 | 12.5 | 5.9 |
| 75.1 to 77.4 | 0.9 | 7.1 | 18.3 | 32.9 | 50.2 | 24.6 |
| 77.4 to 79.7 | 0.8 | 5.4 | 14.4 | 25.8 | 41.2 | 19.5 |
| 79.7 to 82.0 | 0.4 | 1.8 | 5.2 | 9.4 | 14.9 | 7.0 |
| 82.0 to 84.2 | 0.9 | 4.0 | 11.7 | 18.8 | 30.6 | 14.5 |
| 84.2 to 86.5 | 0.6 | 2.8 | 7.7 | 12.7 | 21.1 | 9.7 |
| 86.5 to 88.8 | 0.2 | 0.9 | 2.9 | 6.0 | 7.8 | 3.9 |

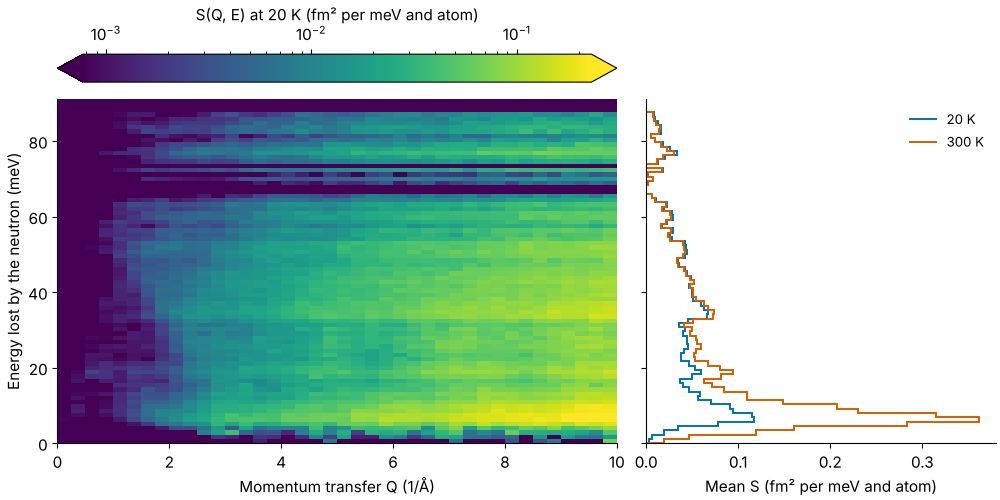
The coherent one-phonon scattering by a powder of ordering F3-11 at 20 K (left, on a logarithmic scale), and its mean over Q from 2 to 10 1/Å at two temperatures (right). The speckle comes from sampling 100 vectors in each shell of Q.

These are the peaks of the mean spectrum at 20 K. A peak is a bin, 1.14 meV wide, that stands over three combined standard errors above the dip between it and any higher one. The search starts after the first bin that lies wholly above 0.1 THz, and at most the ten highest are listed.

| Energy (meV) | THz | S (fm² per meV and atom) | Standard error of S over ten batches of directions |
| --- | --- | --- | --- |
| 6.3 | 1.51 | 0.1169 | ±0.0010 |
| 18.8 | 4.54 | 0.0599 | ±0.0013 |
| 25.6 | 6.19 | 0.0459 | ±0.0011 |
| 34.7 | 8.39 | 0.0674 | ±0.0016 |
| 42.7 | 10.32 | 0.0523 | ±0.0006 |
| 50.7 | 12.25 | 0.0443 | ±0.0008 |
| 56.3 | 13.62 | 0.0294 | ±0.0005 |
| 59.8 | 14.45 | 0.0291 | ±0.0009 |
| 63.2 | 15.27 | 0.0229 | ±0.0004 |
| 76.8 | 18.58 | 0.0336 | ±0.0007 |

## Ordering F3-1

The phonons are the learned potential's, from a supercell of 3480 atoms. In each of 40 shells of Q, 0.25 1/Å thick, 100 vectors were drawn at random. The table gives S(Q, E) in thousandths of fm² per meV and atom, averaged over ranges of Q in 1/Å. Empty rows are skipped. Below the optical modes the scattering comes from few of the vectors, and is the least sure. Warming fills the low modes, but its thermal factor also weakens every one-phonon line, so the warm spectrum can lie under the cold one at high energies.

| Energy (meV) | 20 K, Q 0 to 2 | 20 K, Q 2 to 4 | 20 K, Q 4 to 6 | 20 K, Q 6 to 8 | 20 K, Q 8 to 10 | 300 K, Q 2 to 10 |
| --- | --- | --- | --- | --- | --- | --- |
| 0.0 to 2.3 | 0.1 | 3.8 | 1.6 | 7.6 | 12.7 | 46.2 |
| 2.3 to 4.6 | 0.2 | 6.6 | 20.8 | 30.6 | 39.9 | 123.3 |
| 4.6 to 6.9 | 2.2 | 29.9 | 68.4 | 123.0 | 196.0 | 338.9 |
| 6.9 to 9.2 | 2.8 | 26.3 | 66.1 | 121.1 | 191.3 | 262.3 |
| 9.2 to 11.4 | 2.0 | 18.0 | 44.6 | 84.3 | 131.6 | 151.9 |
| 11.4 to 13.7 | 1.8 | 17.0 | 42.7 | 76.1 | 118.5 | 123.7 |
| 13.7 to 16.0 | 1.3 | 11.6 | 26.9 | 55.6 | 76.0 | 76.3 |
| 16.0 to 18.3 | 1.3 | 11.9 | 29.1 | 61.3 | 81.1 | 76.2 |
| 18.3 to 20.6 | 1.6 | 14.8 | 35.1 | 75.7 | 98.3 | 86.6 |
| 20.6 to 22.9 | 1.0 | 11.4 | 23.7 | 50.8 | 70.5 | 56.4 |
| 22.9 to 25.2 | 0.8 | 11.1 | 25.5 | 47.6 | 69.8 | 52.2 |
| 25.2 to 27.5 | 0.8 | 11.1 | 25.7 | 54.4 | 74.9 | 53.2 |
| 27.5 to 29.7 | 0.8 | 10.7 | 25.8 | 53.5 | 76.4 | 50.6 |
| 29.7 to 32.0 | 0.8 | 10.3 | 27.7 | 49.9 | 74.9 | 47.3 |
| 32.0 to 34.3 | 1.3 | 14.8 | 37.7 | 71.1 | 104.8 | 63.6 |
| 34.3 to 36.6 | 1.5 | 16.6 | 43.1 | 80.1 | 115.0 | 69.0 |
| 36.6 to 38.9 | 1.8 | 15.3 | 39.9 | 70.7 | 103.2 | 60.7 |
| 38.9 to 41.2 | 1.6 | 12.7 | 32.5 | 58.2 | 86.7 | 48.9 |
| 41.2 to 43.5 | 1.8 | 13.6 | 36.6 | 65.6 | 94.9 | 53.0 |
| 43.5 to 45.8 | 1.7 | 11.7 | 31.2 | 54.1 | 82.1 | 44.3 |
| 45.8 to 48.0 | 1.6 | 10.4 | 27.6 | 46.9 | 69.8 | 37.8 |
| 48.0 to 50.3 | 1.8 | 9.9 | 25.2 | 45.6 | 68.1 | 35.7 |
| 50.3 to 52.6 | 2.5 | 12.1 | 31.9 | 57.3 | 87.5 | 44.9 |
| 52.6 to 54.9 | 1.6 | 7.9 | 20.1 | 35.8 | 57.3 | 28.5 |
| 54.9 to 57.2 | 1.3 | 6.4 | 16.4 | 29.5 | 45.2 | 22.7 |
| 57.2 to 59.5 | 1.3 | 6.2 | 17.0 | 30.2 | 44.3 | 22.8 |
| 59.5 to 61.8 | 1.5 | 7.5 | 19.5 | 34.0 | 51.3 | 26.1 |
| 61.8 to 64.1 | 1.4 | 5.8 | 15.9 | 25.7 | 42.7 | 20.9 |
| 64.1 to 66.4 | 0.2 | 1.0 | 3.0 | 5.1 | 7.6 | 3.8 |
| 68.6 to 70.9 | 0.3 | 1.3 | 3.5 | 6.3 | 10.1 | 4.8 |
| 70.9 to 73.2 | 0.5 | 2.5 | 6.7 | 11.8 | 19.5 | 9.3 |
| 73.2 to 75.5 | 0.4 | 2.5 | 7.2 | 11.7 | 18.7 | 9.1 |
| 75.5 to 77.8 | 1.0 | 7.5 | 19.5 | 35.0 | 54.5 | 26.5 |
| 77.8 to 80.1 | 0.6 | 4.2 | 10.7 | 20.2 | 32.8 | 15.3 |
| 80.1 to 82.4 | 0.3 | 1.4 | 4.3 | 7.5 | 11.7 | 5.6 |
| 82.4 to 84.7 | 0.9 | 4.4 | 13.1 | 20.5 | 34.1 | 16.1 |
| 84.7 to 86.9 | 0.5 | 2.5 | 6.9 | 11.7 | 18.5 | 8.7 |
| 86.9 to 89.2 | 0.2 | 0.8 | 2.8 | 5.7 | 7.6 | 3.8 |

These are the peaks of the mean spectrum at 20 K. A peak is a bin, 1.14 meV wide, that stands over three combined standard errors above the dip between it and any higher one. The search starts after the first bin that lies wholly above 0.1 THz, and at most the ten highest are listed.

| Energy (meV) | THz | S (fm² per meV and atom) | Standard error of S over ten batches of directions |
| --- | --- | --- | --- |
| 6.3 | 1.52 | 0.1096 | ±0.0018 |
| 8.6 | 2.07 | 0.1089 | ±0.0017 |
| 12.0 | 2.90 | 0.0709 | ±0.0006 |
| 18.9 | 4.56 | 0.0590 | ±0.0013 |
| 25.7 | 6.22 | 0.0441 | ±0.0011 |
| 28.0 | 6.78 | 0.0436 | ±0.0008 |
| 33.7 | 8.16 | 0.0655 | ±0.0007 |
| 42.9 | 10.37 | 0.0545 | ±0.0006 |
| 50.9 | 12.31 | 0.0481 | ±0.0010 |
| 60.1 | 14.52 | 0.0339 | ±0.0008 |

## Ordering F3-115

The phonons are the learned potential's, from a supercell of 3480 atoms. In each of 40 shells of Q, 0.25 1/Å thick, 100 vectors were drawn at random. The table gives S(Q, E) in thousandths of fm² per meV and atom, averaged over ranges of Q in 1/Å. Empty rows are skipped. Below the optical modes the scattering comes from few of the vectors, and is the least sure. Warming fills the low modes, but its thermal factor also weakens every one-phonon line, so the warm spectrum can lie under the cold one at high energies.

| Energy (meV) | 20 K, Q 0 to 2 | 20 K, Q 2 to 4 | 20 K, Q 4 to 6 | 20 K, Q 6 to 8 | 20 K, Q 8 to 10 | 300 K, Q 2 to 10 |
| --- | --- | --- | --- | --- | --- | --- |
| 0.0 to 2.3 | 0.1 | 2.2 | 1.9 | 5.5 | 16.4 | 46.6 |
| 2.3 to 4.6 | 0.2 | 8.0 | 21.4 | 31.3 | 40.5 | 131.8 |
| 4.6 to 6.8 | 1.8 | 26.6 | 60.0 | 108.4 | 171.9 | 302.8 |
| 6.8 to 9.1 | 3.1 | 29.0 | 75.3 | 137.4 | 217.2 | 298.4 |
| 9.1 to 11.4 | 2.1 | 19.2 | 47.3 | 90.3 | 141.8 | 164.2 |
| 11.4 to 13.7 | 1.5 | 15.0 | 36.8 | 65.4 | 102.5 | 107.1 |
| 13.7 to 15.9 | 1.3 | 11.7 | 27.3 | 56.1 | 76.8 | 77.5 |
| 15.9 to 18.2 | 1.3 | 12.9 | 30.0 | 61.9 | 86.0 | 78.4 |
| 18.2 to 20.5 | 1.6 | 15.5 | 36.6 | 76.9 | 99.2 | 87.9 |
| 20.5 to 22.8 | 1.1 | 12.4 | 27.0 | 56.1 | 78.2 | 62.5 |
| 22.8 to 25.0 | 0.9 | 11.6 | 25.7 | 50.3 | 72.6 | 54.0 |
| 25.0 to 27.3 | 0.9 | 12.8 | 29.3 | 61.2 | 85.9 | 60.2 |
| 27.3 to 29.6 | 0.8 | 10.2 | 25.5 | 52.4 | 72.9 | 48.7 |
| 29.6 to 31.9 | 0.8 | 10.2 | 27.2 | 49.1 | 72.8 | 45.8 |
| 31.9 to 34.2 | 1.3 | 14.2 | 36.3 | 66.0 | 100.4 | 60.1 |
| 34.2 to 36.4 | 1.5 | 16.6 | 42.1 | 78.5 | 113.9 | 67.8 |
| 36.4 to 38.7 | 1.6 | 14.5 | 38.3 | 70.3 | 99.2 | 58.8 |
| 38.7 to 41.0 | 1.6 | 11.7 | 30.7 | 55.6 | 83.3 | 46.5 |
| 41.0 to 43.3 | 1.6 | 12.7 | 34.1 | 59.4 | 88.6 | 48.9 |
| 43.3 to 45.5 | 1.7 | 13.1 | 34.7 | 60.8 | 86.9 | 48.4 |
| 45.5 to 47.8 | 1.5 | 9.5 | 25.7 | 42.9 | 65.4 | 35.0 |
| 47.8 to 50.1 | 2.0 | 11.1 | 27.9 | 50.6 | 77.7 | 40.1 |
| 50.1 to 52.4 | 2.2 | 11.1 | 29.4 | 51.5 | 79.7 | 40.7 |
| 52.4 to 54.6 | 1.9 | 9.1 | 23.1 | 42.6 | 64.8 | 32.9 |
| 54.6 to 56.9 | 1.4 | 6.6 | 17.0 | 29.4 | 46.9 | 23.2 |
| 56.9 to 59.2 | 1.4 | 7.2 | 20.1 | 35.4 | 51.6 | 26.5 |
| 59.2 to 61.5 | 1.4 | 6.8 | 17.2 | 29.6 | 45.8 | 23.1 |
| 61.5 to 63.8 | 1.0 | 4.4 | 12.3 | 21.5 | 32.8 | 16.4 |
| 63.8 to 66.0 | 0.6 | 2.8 | 7.8 | 12.9 | 20.9 | 10.2 |
| 68.3 to 70.6 | 0.3 | 1.3 | 3.4 | 6.1 | 10.0 | 4.7 |
| 70.6 to 72.9 | 0.5 | 2.5 | 6.6 | 12.2 | 19.2 | 9.3 |
| 72.9 to 75.1 | 0.4 | 2.7 | 7.1 | 11.9 | 19.6 | 9.4 |
| 75.1 to 77.4 | 0.8 | 6.1 | 16.3 | 29.0 | 44.9 | 21.8 |
| 77.4 to 79.7 | 0.7 | 5.2 | 13.9 | 25.3 | 39.3 | 18.9 |
| 79.7 to 82.0 | 0.6 | 2.5 | 7.4 | 12.2 | 20.4 | 9.5 |
| 82.0 to 84.2 | 0.8 | 3.6 | 10.4 | 17.1 | 27.6 | 13.1 |
| 84.2 to 86.5 | 0.5 | 2.6 | 7.1 | 12.1 | 19.8 | 9.2 |
| 86.5 to 88.8 | 0.2 | 0.8 | 2.8 | 5.6 | 7.6 | 3.8 |

These are the peaks of the mean spectrum at 20 K. A peak is a bin, 1.14 meV wide, that stands over three combined standard errors above the dip between it and any higher one. The search starts after the first bin that lies wholly above 0.1 THz, and at most the ten highest are listed.

| Energy (meV) | THz | S (fm² per meV and atom) | Standard error of S over ten batches of directions |
| --- | --- | --- | --- |
| 7.4 | 1.79 | 0.1159 | ±0.0018 |
| 18.8 | 4.54 | 0.0621 | ±0.0011 |
| 25.6 | 6.19 | 0.0483 | ±0.0012 |
| 34.7 | 8.40 | 0.0651 | ±0.0010 |
| 40.4 | 9.77 | 0.0491 | ±0.0009 |
| 43.8 | 10.60 | 0.0529 | ±0.0007 |
| 49.5 | 11.97 | 0.0446 | ±0.0008 |
| 58.6 | 14.18 | 0.0325 | ±0.0007 |
| 63.2 | 15.28 | 0.0262 | ±0.0008 |
| 76.8 | 18.58 | 0.0286 | ±0.0005 |

## Limits

As a test, six supercells were drawn from the harmonic phonons' own distribution of displacements, with zero-point motion. This is the rms force that the harmonic constants miss in them, as a share of the whole, at the first of 100, 300 and 600 K where it passes 40%. The test's supercell is smaller than the phonons', and has harmonic constants of its own. A large share need not shift an element's mean frequency much.

| T (K) | All atoms of ordering F3-11 | O | Mn | Sr | Mo | Eu | Pb |
| --- | --- | --- | --- | --- | --- | --- | --- |
| 300 | 24% | 23% | 43% | 25% | 21% | 27% | 41% |

| T (K) | All atoms of ordering F3-1 | O | Mn | Sr | Mo | Eu | Pb |
| --- | --- | --- | --- | --- | --- | --- | --- |
| 600 | 32% | 31% | 57% | 41% | 27% | 33% | 48% |

| T (K) | All atoms of ordering F3-115 | O | Mn | Sr | Mo | Eu | Pb |
| --- | --- | --- | --- | --- | --- | --- | --- |
| 100 | 18% | 17% | 44% | 20% | 19% | 23% | 27% |

The bars cover the sampling alone. Incoherent scattering, absorption, scattering by several phonons and the modes' widths are left out, as is which Q and E an instrument can reach. For Mn in ordering F3-11 43% of the rms force isn't harmonic at 300 K, so that element's motion is rough from there. For Mn in ordering F3-1 57% of the rms force isn't harmonic at 600 K, so that element's motion is rough from there. For Mn in ordering F3-115 44% of the rms force isn't harmonic at 100 K, so that element's motion is rough from there. No separate long-range electric term is added to the phonons, so the splitting of longitudinal from transverse optical modes is missing at Γ and rough near it. Neutrons are strongly absorbed by natural Eu, and that absorption is left out. The potential has no spins, and magnetic scattering is left out. The scattering length of Eu is complex and depends on energy, and one real number is used for it.
